# The search for the structures of K5Mn5Se3Br9

The nominal charges in K5Mn5Se3Br9 are K +1, Mn +2, Se -2 and Br -1. A search relaxed 35881 starts, in cells of up to 44 atoms, and found 3885 distinct states, numbered from the lowest. These energies come from a learned interatomic potential, not from DFT, and are for static structures at zero pressure. They are in meV per atom above the lowest state. A structure is given by its space group, its conventional cell in Å and degrees, and one atom of each site, with its Wyckoff position and fractional coordinates. Wave vectors and meshes refer to the primitive cell that was calculated, which isn't always the one printed. An atom's neighbours are those within 1.2 times the distance of its nearest, with each distance scaled by the two atoms' covalent radii, and any within the sum of those radii.

## The course of the search

Of the states, 30 lie within 5 meV/atom of the lowest, 119 within 10, 896 within 25, 2254 within 50 and 3760 within 100. After the first search, 3 more lineages each began from starts of their own, and then all were merged. Before the merger the first search ended at +4.2 meV/atom, and the others at +7.4, +3.0 and +1.0. No start reached the lowest state directly: it came from changing or reordering another, so a lower state may well exist. Within 50 meV/atom of it, starts reached 2245 states, 1751 of them only once and 131 twice. By the Chao1 estimate about 11607 more in that range were missed.

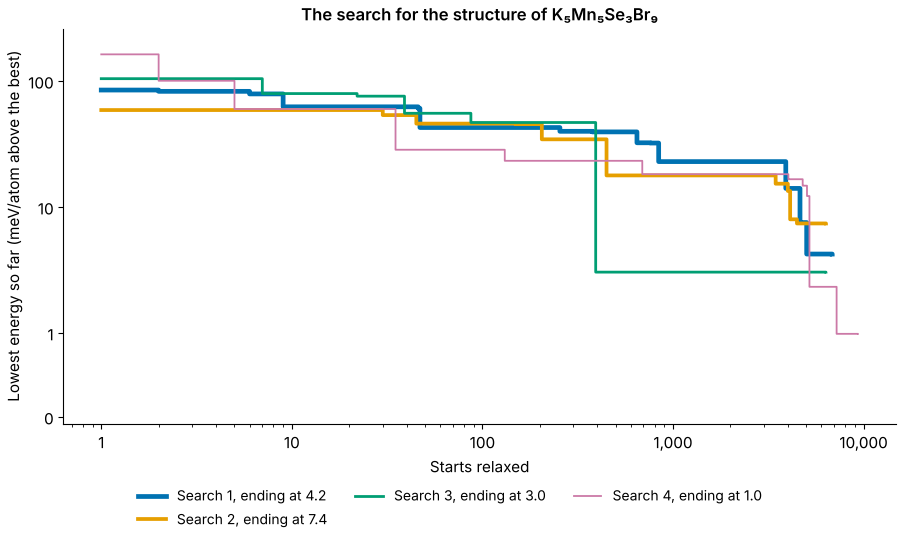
The lowest energy against the number of starts in 4 independent searches, which ended at 4.2, 7.4, 3.0 and 1.0 meV/atom above the lowest state. They were then merged, and 6,930 more starts, not shown, lowered it by 1.0 meV/atom. The energy axis is linear up to 1 meV/atom and logarithmic above.

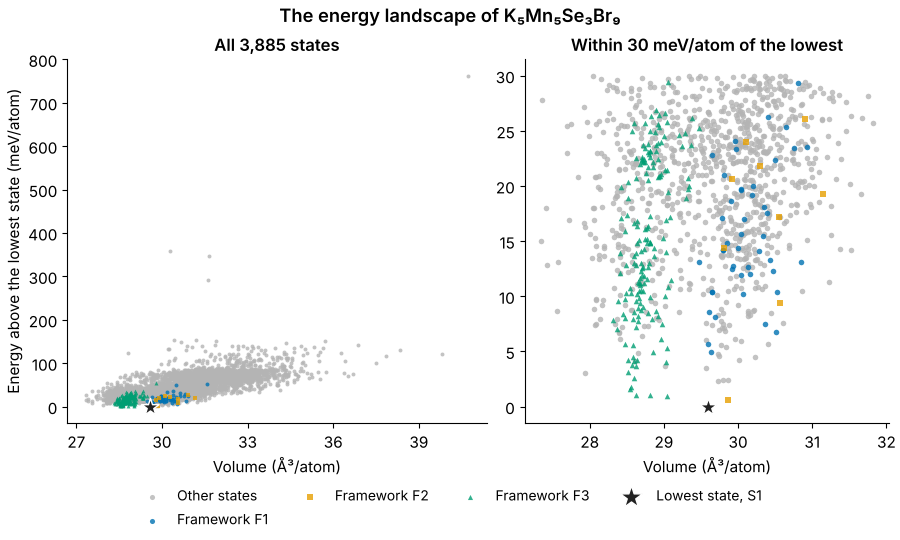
The energy and volume of the 3,885 states that the search relaxed fully, of which 1,186 lie within 30 meV/atom of the lowest. The lowest, S1, has space group Cm and 29.59 Å³/atom. Only the lower starts were followed to the end, so high states are under-counted. A framework's colour marks any state that loosely matches its geometry, in a cell of any size.

## The low-lying structures

S1, with 22 atoms in the cell that was calculated:
Cm; a 21.729, b 4.154, c 15.066, α 90.0, β 106.8, γ 90.0
K 2a 0.167 0.000 0.348
K 2a 0.236 0.000 0.074
K 2a 0.392 0.000 0.579
K 2a 0.121 0.500 0.793
K 2a 0.458 0.000 0.289
Mn 2a 0.320 0.000 0.814
Mn 2a 0.050 0.000 0.525
Mn 2a 0.205 0.500 0.596
Mn 2a 0.049 0.500 0.052
Mn 2a 0.395 0.500 0.038
Se 2a 0.094 0.500 0.469
Se 2a 0.208 0.000 0.694
Se 2a 0.425 0.000 0.965
Br 2a 0.163 0.500 0.174
Br 2a 0.019 0.000 0.676
Br 2a 0.348 0.500 0.174
Br 2a 0.367 0.500 0.743
Br 2a 0.021 0.000 0.168
Br 2a 0.271 0.500 0.919
Br 2a 0.272 0.500 0.480
Br 2a 0.082 0.000 0.955
Br 2a 0.430 0.500 0.431
K has 7 or 8 Se/Br at 3.16–3.52 Å; Mn has 4 to 6 Se/Br at 2.52–2.99 Å.
Volume 29.59 Å³/atom. Energy 0.0 meV/atom.
By those neighbours, the K polyhedra share corners, edges and faces with one another and form a three-dimensional network; the Mn polyhedra share corners and edges with one another and form chains. All the bonds between cations and anions together form a three-dimensional network.

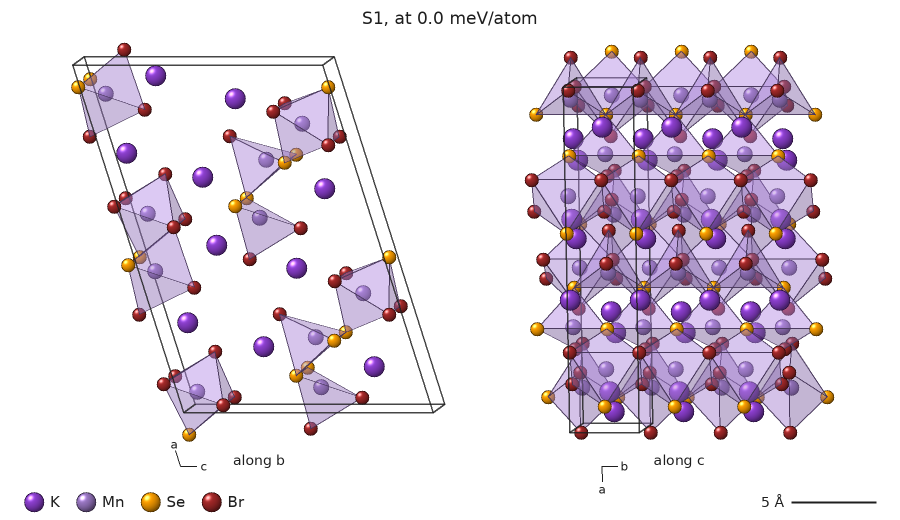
S1, at 0.0 meV/atom, seen along b (left) and along c (right), with its conventional cell outlined. Polyhedra are drawn round Mn, and the bonds of K are left out.

S2, with 22 atoms in the cell that was calculated:
P1; a 4.113, b 11.209, c 14.826, α 77.9, β 89.6, γ 79.6
K 0.565 0.679 0.352
K 0.405 0.009 0.076
K 0.417 0.965 0.584
K 0.256 0.296 0.774
K 0.256 0.306 0.288
Mn 0.534 0.650 0.826
Mn 0.745 0.313 0.520
Mn 0.108 0.583 0.599
Mn 0.089 0.643 0.072
Mn 0.746 0.351 0.009
Se 0.180 0.447 0.475
Se 0.635 0.525 0.699
Se 0.182 0.489 0.955
Br 0.006 0.802 0.183
Br 0.827 0.152 0.670
Br 0.819 0.191 0.161
Br 0.978 0.796 0.758
Br 0.651 0.520 0.179
Br 0.824 0.168 0.925
Br 0.005 0.794 0.487
Br 0.523 0.769 0.970
Br 0.831 0.144 0.426
K has 6 to 8 Se/Br at 3.12–3.54 Å; Mn has 4 to 6 Se/Br at 2.53–2.91 Å.
Volume 29.86 Å³/atom. Energy +0.6 meV/atom.
By those neighbours, the K polyhedra share corners, edges and faces with one another and form a three-dimensional network; the Mn polyhedra share corners and edges with one another and form chains. All the bonds between cations and anions together form a three-dimensional network.

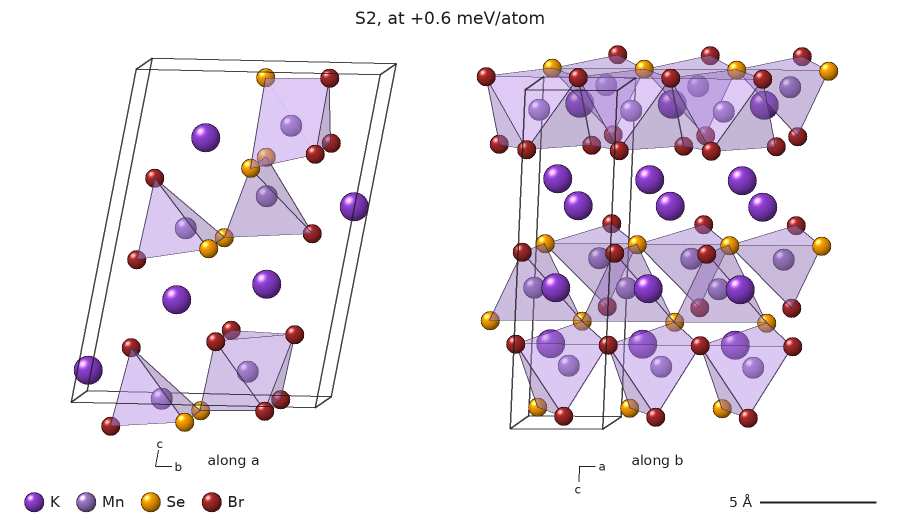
S2, at +0.6 meV/atom, seen along a (left) and along b (right), with its conventional cell outlined. Polyhedra are drawn round Mn, and the bonds of K are left out.

S3, with 44 atoms in the cell that was calculated:
P1; a 8.249, b 12.551, c 13.729, α 70.9, β 72.5, γ 80.5
K 0.344 0.018 0.298
K 0.876 0.600 0.441
K 0.805 0.362 0.704
K 0.036 0.981 0.933
K 0.996 0.345 0.325
K 0.850 0.003 0.290
K 0.460 0.764 0.188
K 0.308 0.375 0.687
K 0.536 0.998 0.917
K 0.491 0.359 0.332
Mn 0.699 0.641 0.773
Mn 0.176 0.083 0.598
Mn 0.009 0.797 0.582
Mn 0.163 0.279 0.025
Mn 0.329 0.571 0.043
Mn 0.204 0.638 0.766
Mn 0.676 0.083 0.598
Mn 0.503 0.796 0.582
Mn 0.664 0.280 0.025
Mn 0.836 0.573 0.042
Se 0.006 0.585 0.678
Se 0.700 0.859 0.660
Se 0.637 0.505 0.968
Se 0.517 0.584 0.678
Se 0.199 0.858 0.666
Se 0.138 0.506 0.963
Br 0.996 0.083 0.455
Br 0.192 0.051 0.096
Br 0.860 0.093 0.731
Br 0.227 0.558 0.242
Br 0.344 0.280 0.168
Br 0.744 0.558 0.242
Br 0.112 0.804 0.383
Br 0.985 0.265 0.894
Br 0.147 0.313 0.525
Br 0.498 0.089 0.454
Br 0.679 0.052 0.095
Br 0.355 0.098 0.728
Br 0.801 0.786 0.971
Br 0.841 0.274 0.169
Br 0.328 0.784 0.970
Br 0.596 0.804 0.383
Br 0.480 0.271 0.892
Br 0.663 0.312 0.527
K has 6 or 7 Se/Br at 3.17–3.66 Å; Mn has 4 or 6 Se/Br at 2.52–2.80 Å.
Volume 29.04 Å³/atom. Energy +1.0 meV/atom.
By those neighbours, the K polyhedra share corners, edges and faces with one another and form a three-dimensional network; the Mn polyhedra share corners and edges with one another and form chains. All the bonds between cations and anions together form a three-dimensional network.

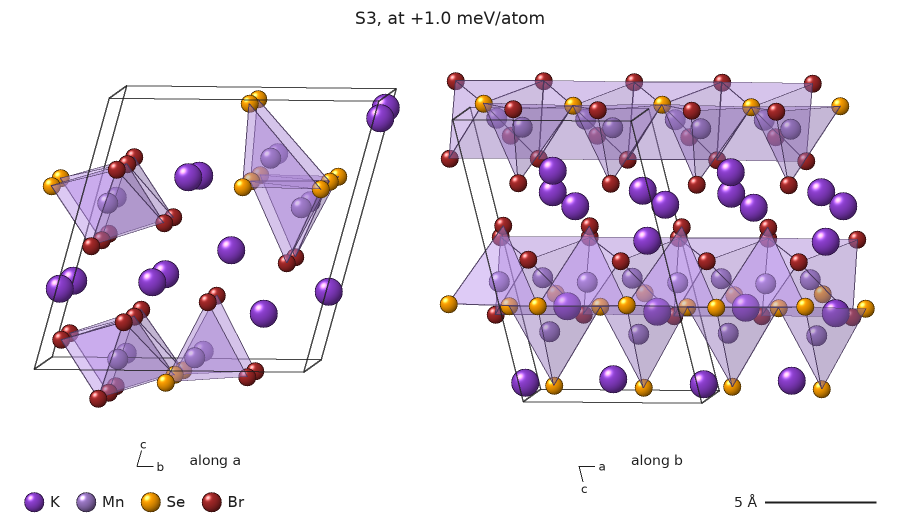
S3, at +1.0 meV/atom, seen along a (left) and along b (right), with its conventional cell outlined. Polyhedra are drawn round Mn, and the bonds of K are left out.

S4, with 44 atoms in the cell that was calculated:
P1; a 8.257, b 12.413, c 13.565, α 72.6, β 72.3, γ 80.4
K 0.421 0.995 0.292
K 0.439 0.598 0.456
K 0.869 0.388 0.698
K 0.617 0.967 0.918
K 0.058 0.369 0.332
K 0.914 0.013 0.300
K 0.033 0.770 0.179
K 0.364 0.377 0.719
K 0.117 0.986 0.902
K 0.565 0.353 0.324
Mn 0.765 0.653 0.777
Mn 0.245 0.100 0.593
Mn 0.068 0.804 0.586
Mn 0.736 0.264 0.028
Mn 0.903 0.553 0.044
Mn 0.254 0.662 0.791
Mn 0.744 0.099 0.594
Mn 0.575 0.806 0.586
Mn 0.236 0.262 0.029
Mn 0.409 0.556 0.043
Se 0.079 0.597 0.691
Se 0.765 0.874 0.667
Se 0.210 0.487 0.970
Se 0.562 0.598 0.692
Se 0.267 0.877 0.658
Se 0.711 0.491 0.963
Br 0.067 0.101 0.449
Br 0.770 0.032 0.094
Br 0.922 0.114 0.724
Br 0.796 0.567 0.237
Br 0.913 0.271 0.172
Br 0.315 0.566 0.237
Br 0.162 0.801 0.388
Br 0.557 0.249 0.899
Br 0.229 0.330 0.528
Br 0.566 0.094 0.451
Br 0.253 0.033 0.093
Br 0.428 0.109 0.727
Br 0.385 0.767 0.943
Br 0.412 0.264 0.174
Br 0.921 0.765 0.942
Br 0.682 0.800 0.388
Br 0.052 0.255 0.896
Br 0.710 0.330 0.527
K has 7 or 8 Se/Br at 3.16–3.74 Å (uncounted ones from 3.83); Mn has 4 or 6 Se/Br at 2.51–2.80 Å.
Volume 28.63 Å³/atom. Energy +1.1 meV/atom.
By those neighbours, the K polyhedra share corners, edges and faces with one another and form a three-dimensional network; the Mn polyhedra share corners and edges with one another and form chains. All the bonds between cations and anions together form a three-dimensional network.

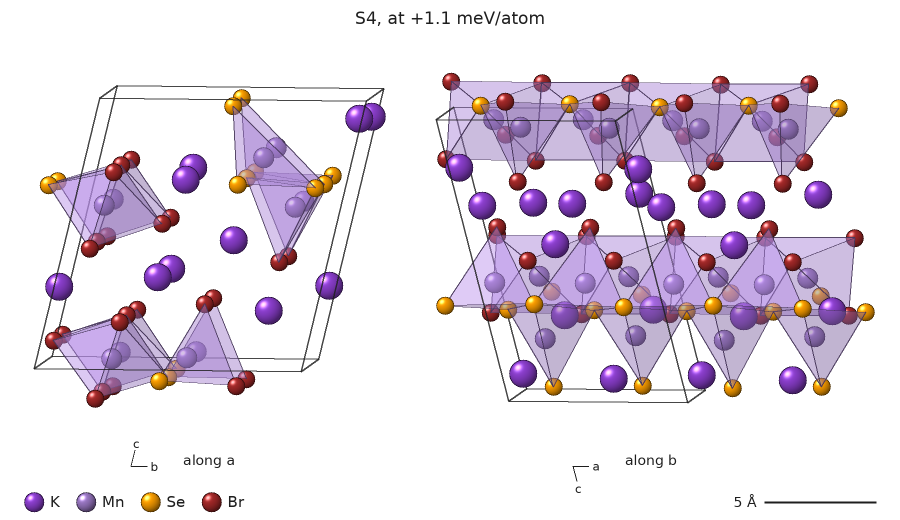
S4, at +1.1 meV/atom, seen along a (left) and along b (right), with its conventional cell outlined. Polyhedra are drawn round Mn, and the bonds of K are left out.

S5, with 44 atoms in the cell that was calculated:
P1; a 8.259, b 12.471, c 13.642, α 71.7, β 72.4, γ 80.5
K 0.350 0.009 0.300
K 0.879 0.593 0.448
K 0.806 0.364 0.711
K 0.047 0.967 0.927
K 0.001 0.343 0.324
K 0.856 0.992 0.292
K 0.468 0.762 0.183
K 0.309 0.376 0.692
K 0.548 0.985 0.910
K 0.495 0.358 0.332
Mn 0.698 0.644 0.782
Mn 0.181 0.085 0.597
Mn 0.012 0.796 0.585
Mn 0.171 0.265 0.027
Mn 0.336 0.556 0.044
Mn 0.204 0.639 0.773
Mn 0.681 0.085 0.597
Mn 0.506 0.794 0.586
Mn 0.671 0.264 0.027
Mn 0.843 0.558 0.044
Se 0.005 0.585 0.686
Se 0.704 0.862 0.662
Se 0.644 0.490 0.971
Se 0.518 0.584 0.686
Se 0.202 0.860 0.668
Se 0.145 0.492 0.964
Br 0.002 0.082 0.454
Br 0.202 0.035 0.096
Br 0.865 0.095 0.730
Br 0.232 0.556 0.241
Br 0.349 0.269 0.170
Br 0.749 0.556 0.241
Br 0.118 0.795 0.387
Br 0.992 0.250 0.897
Br 0.149 0.315 0.526
Br 0.504 0.089 0.452
Br 0.686 0.036 0.095
Br 0.359 0.100 0.727
Br 0.815 0.770 0.958
Br 0.848 0.262 0.172
Br 0.344 0.769 0.957
Br 0.599 0.796 0.387
Br 0.487 0.257 0.894
Br 0.667 0.315 0.528
K has 7 or 8 Se/Br at 3.16–3.84 Å (uncounted ones from 3.94); Mn has 4 or 6 Se/Br at 2.52–2.80 Å.
Volume 28.82 Å³/atom. Energy +1.1 meV/atom.
By those neighbours, the K polyhedra share corners, edges and faces with one another and form a three-dimensional network; the Mn polyhedra share corners and edges with one another and form chains. All the bonds between cations and anions together form a three-dimensional network.

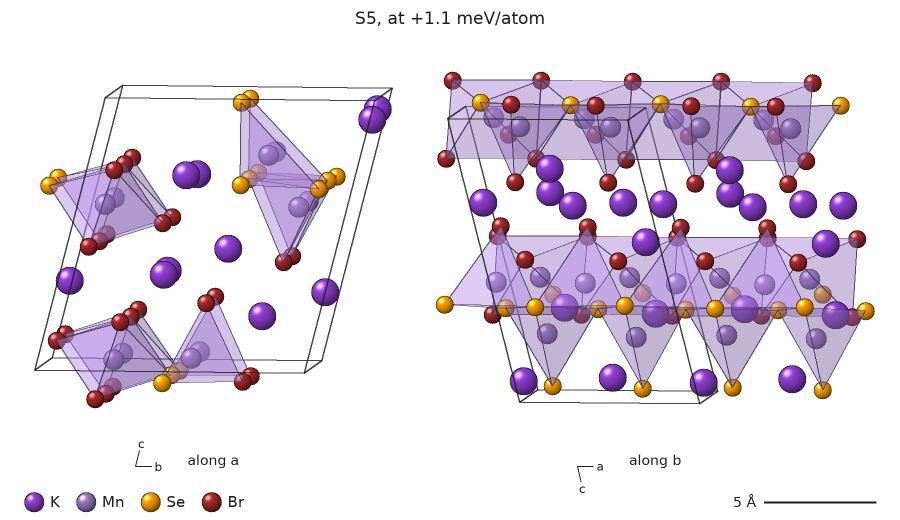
S5, at +1.1 meV/atom, seen along a (left) and along b (right), with its conventional cell outlined. Polyhedra are drawn round Mn, and the bonds of K are left out.

S6, with 44 atoms in the cell that was calculated:
P1; a 8.276, b 12.360, c 13.520, α 73.2, β 72.2, γ 80.3
K 0.346 0.008 0.300
K 0.881 0.592 0.453
K 0.792 0.380 0.725
K 0.046 0.964 0.916
K 0.995 0.352 0.323
K 0.853 0.989 0.291
K 0.478 0.767 0.170
K 0.291 0.394 0.707
K 0.552 0.980 0.897
K 0.488 0.369 0.331
Mn 0.703 0.680 0.811
Mn 0.172 0.102 0.593
Mn 0.007 0.806 0.581
Mn 0.165 0.257 0.030
Mn 0.336 0.545 0.039
Mn 0.103 0.680 0.812
Mn 0.674 0.104 0.591
Mn 0.497 0.812 0.584
Mn 0.666 0.256 0.032
Mn 0.839 0.555 0.042
Se 0.988 0.602 0.691
Se 0.699 0.880 0.653
Se 0.644 0.479 0.969
Se 0.827 0.759 0.932
Se 0.194 0.876 0.663
Se 0.142 0.483 0.960
Br 0.997 0.094 0.449
Br 0.203 0.024 0.093
Br 0.857 0.112 0.725
Br 0.230 0.567 0.230
Br 0.342 0.266 0.173
Br 0.747 0.562 0.239
Br 0.118 0.796 0.384
Br 0.987 0.241 0.900
Br 0.139 0.334 0.527
Br 0.497 0.101 0.447
Br 0.683 0.026 0.094
Br 0.352 0.116 0.723
Br 0.514 0.600 0.693
Br 0.843 0.257 0.176
Br 0.355 0.757 0.929
Br 0.594 0.793 0.392
Br 0.482 0.249 0.897
Br 0.656 0.334 0.530
K has 7 or 8 Se/Br at 3.15–3.74 Å; Mn has 4 or 6 Se/Br at 2.50–2.99 Å.
Volume 28.55 Å³/atom. Energy +1.6 meV/atom.
By those neighbours, the K polyhedra share corners, edges and faces with one another and form a three-dimensional network; the Mn polyhedra share corners and edges with one another and form chains. All the bonds between cations and anions together form a three-dimensional network.

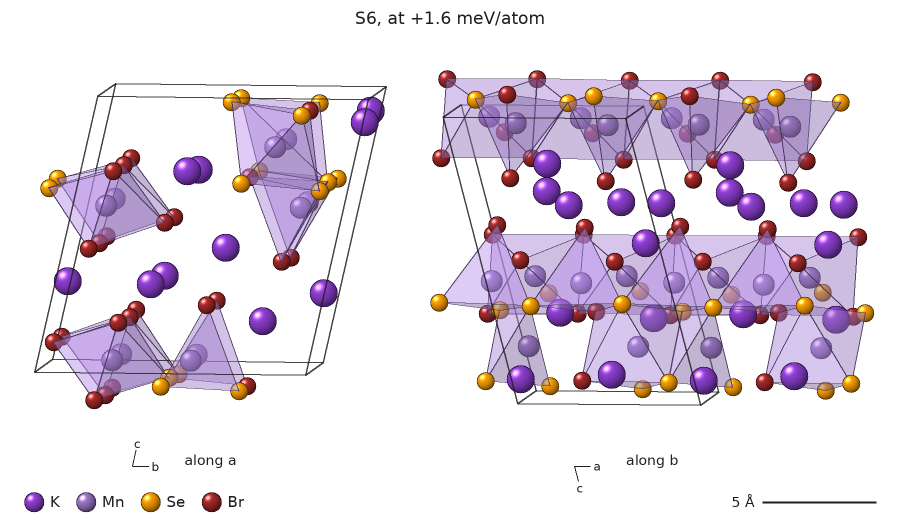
S6, at +1.6 meV/atom, seen along a (left) and along b (right), with its conventional cell outlined. Polyhedra are drawn round Mn, and the bonds of K are left out.

S7, with 44 atoms in the cell that was calculated:
P1; a 8.232, b 12.348, c 13.605, α 73.0, β 72.5, γ 80.5
K 0.913 0.018 0.293
K 0.431 0.594 0.446
K 0.863 0.392 0.708
K 0.113 0.984 0.898
K 0.564 0.350 0.324
K 0.421 0.996 0.285
K 0.032 0.772 0.173
K 0.363 0.380 0.727
K 0.611 0.970 0.916
K 0.050 0.370 0.331
Mn 0.798 0.673 0.799
Mn 0.239 0.106 0.593
Mn 0.070 0.809 0.580
Mn 0.218 0.258 0.037
Mn 0.410 0.549 0.040
Mn 0.221 0.678 0.805
Mn 0.742 0.105 0.593
Mn 0.571 0.826 0.579
Mn 0.744 0.258 0.035
Mn 0.905 0.489 0.067
Se 0.087 0.603 0.687
Se 0.910 0.276 0.166
Se 0.766 0.877 0.665
Se 0.712 0.492 0.952
Se 0.262 0.881 0.658
Se 0.215 0.488 0.960
Br 0.564 0.090 0.453
Br 0.771 0.018 0.094
Br 0.919 0.119 0.723
Br 0.789 0.574 0.229
Br 0.314 0.567 0.231
Br 0.676 0.796 0.393
Br 0.053 0.250 0.891
Br 0.705 0.338 0.529
Br 0.064 0.102 0.449
Br 0.252 0.022 0.092
Br 0.427 0.113 0.725
Br 0.916 0.760 0.926
Br 0.564 0.609 0.693
Br 0.408 0.265 0.174
Br 0.382 0.763 0.933
Br 0.158 0.803 0.384
Br 0.554 0.243 0.906
Br 0.225 0.335 0.528
K has 7 or 8 Se/Br at 3.15–3.81 Å (uncounted ones from 3.89); Mn has 4 to 6 Se/Br at 2.50–3.04 Å.
Volume 28.56 Å³/atom. Energy +1.8 meV/atom.
By those neighbours, the K polyhedra share corners, edges and faces with one another and form a three-dimensional network; the Mn polyhedra share corners and edges with one another and form chains. All the bonds between cations and anions together form a three-dimensional network.

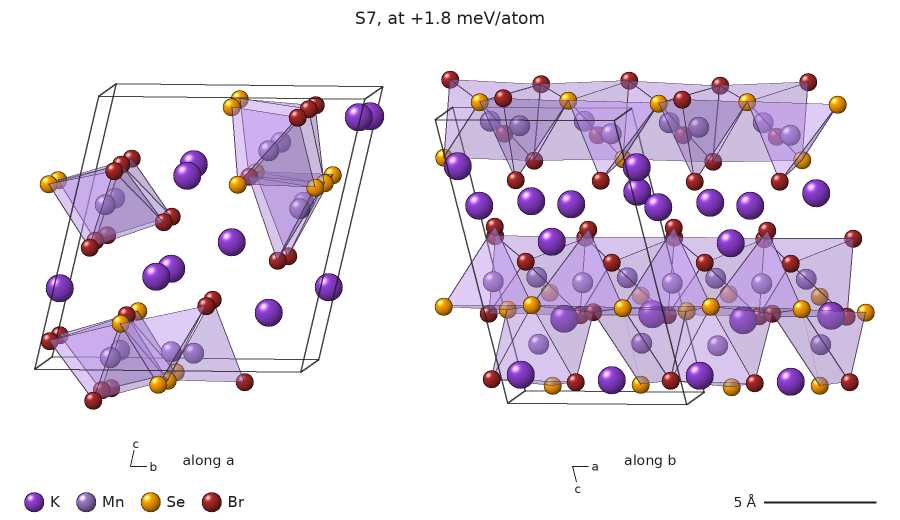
S7, at +1.8 meV/atom, seen along a (left) and along b (right), with its conventional cell outlined. Polyhedra are drawn round Mn, and the bonds of K are left out.

S8, with 22 atoms in the cell that was calculated:
P1; a 4.157, b 11.026, c 15.223, α 73.4, β 82.2, γ 79.1
K 0.008 0.676 0.339
K 0.967 0.018 0.079
K 0.766 0.940 0.560
K 0.095 0.036 0.806
K 0.726 0.293 0.287
Mn 0.816 0.615 0.785
Mn 0.078 0.321 0.555
Mn 0.402 0.617 0.611
Mn 0.654 0.654 0.069
Mn 0.339 0.355 0.998
Se 0.275 0.755 0.728
Se 0.946 0.481 0.660
Se 0.789 0.494 0.959
Br 0.567 0.450 0.447
Br 0.522 0.805 0.182
Br 0.600 0.178 0.654
Br 0.341 0.190 0.158
Br 0.167 0.520 0.177
Br 0.471 0.174 0.916
Br 0.390 0.794 0.459
Br 0.132 0.791 0.975
Br 0.210 0.161 0.450
K has 6 or 7 Se/Br at 3.14–3.55 Å; Mn has 4 or 6 Se/Br at 2.54–2.80 Å.
Volume 29.73 Å³/atom. Energy +2.3 meV/atom.
By those neighbours, the K polyhedra share corners, edges and faces with one another and form a three-dimensional network; the Mn polyhedra share corners and edges with one another and form chains. All the bonds between cations and anions together form a three-dimensional network.

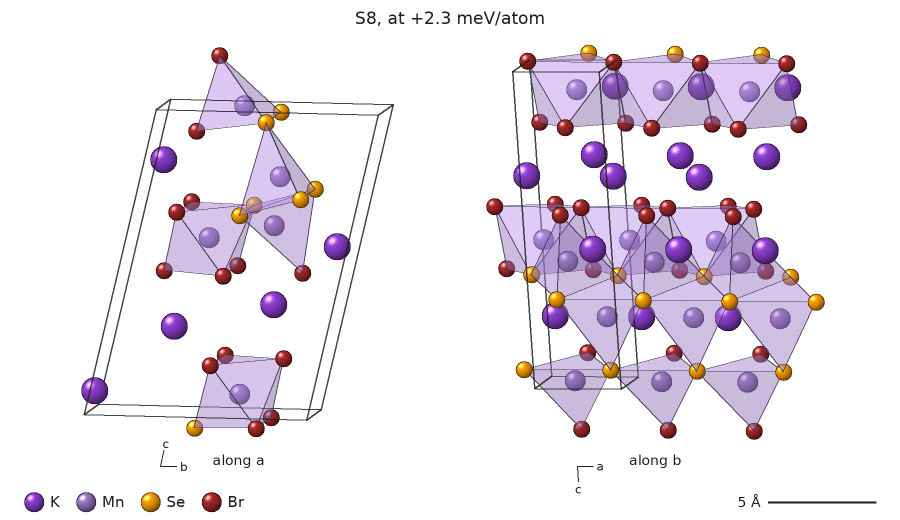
S8, at +2.3 meV/atom, seen along a (left) and along b (right), with its conventional cell outlined. Polyhedra are drawn round Mn, and the bonds of K are left out.

S9, with 44 atoms in the cell that was calculated:
Cm; a 21.681, b 4.175, c 30.356, α 90.0, β 107.4, γ 90.0
K 2a 0.647 0.500 0.169
K 2a 0.970 0.000 0.039
K 2a 0.022 0.000 0.282
K 2a 0.912 0.500 0.405
K 2a 0.838 0.000 0.143
K 2a 0.126 0.500 0.667
K 2a 0.952 0.500 0.541
K 2a 0.998 0.500 0.778
K 2a 0.955 0.000 0.902
K 2a 0.315 0.000 0.644
Mn 2a 0.183 0.000 0.392
Mn 2a 0.830 0.500 0.275
Mn 2a 0.686 0.000 0.307
Mn 2a 0.652 0.000 0.034
Mn 2a 0.780 0.000 0.513
Mn 2a 0.164 0.500 0.891
Mn 2a 0.307 0.500 0.777
Mn 2a 0.159 0.000 0.803
Mn 2a 0.127 0.000 0.525
Mn 2a 0.300 0.000 0.998
Se 2a 0.117 0.500 0.362
Se 2a 0.755 0.500 0.331
Se 2a 0.216 0.000 0.482
Se 2a 0.094 0.000 0.862
Se 2a 0.228 0.500 0.828
Se 2a 0.229 0.500 0.978
Br 2a 0.763 0.000 0.223
Br 2a 0.579 0.000 0.090
Br 2a 0.904 0.000 0.326
Br 2a 0.886 0.500 0.078
Br 2a 0.722 0.500 0.088
Br 2a 0.863 0.000 0.464
Br 2a 0.093 0.500 0.230
Br 2a 0.057 0.500 0.479
Br 2a 0.908 0.500 0.224
Br 2a 0.240 0.000 0.723
Br 2a 0.063 0.000 0.587
Br 2a 0.380 0.000 0.826
Br 2a 0.876 0.000 0.588
Br 2a 0.203 0.500 0.582
Br 2a 0.389 0.000 0.957
Br 2a 0.068 0.000 0.726
Br 2a 0.082 0.000 0.986
Br 2a 0.885 0.000 0.725
K has 6 or 7 Se/Br at 3.14–3.56 Å; Mn has 4 or 6 Se/Br at 2.53–2.89 Å.
Volume 29.80 Å³/atom. Energy +2.4 meV/atom.
By those neighbours, the K polyhedra share corners, edges and faces with one another and form a three-dimensional network; the Mn polyhedra share corners and edges with one another and form chains. All the bonds between cations and anions together form a three-dimensional network.

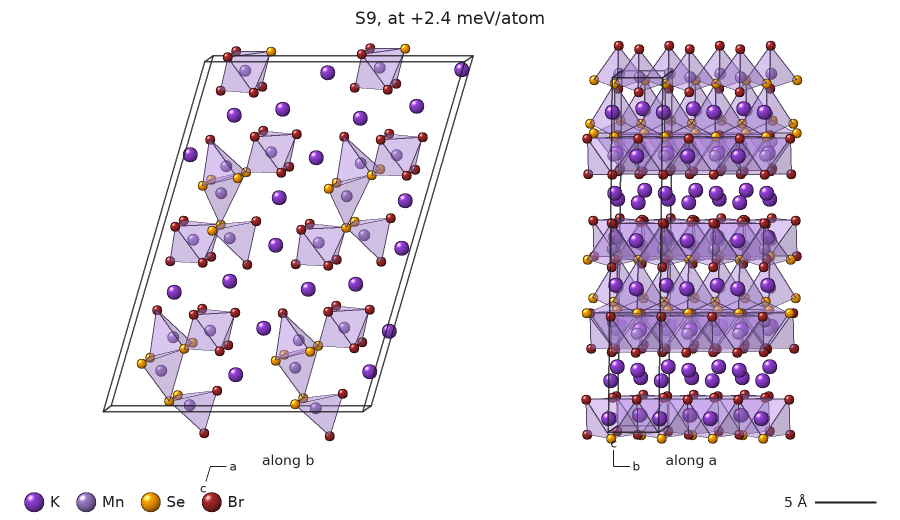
S9, at +2.4 meV/atom, seen along b (left) and along a (right), with its conventional cell outlined. Polyhedra are drawn round Mn, and the bonds of K are left out.

S10, with 22 atoms in the cell that was calculated:
Cm; a 21.704, b 4.194, c 15.545, α 90.0, β 111.8, γ 90.0
K 2a 0.984 0.000 0.663
K 2a 0.431 0.500 0.917
K 2a 0.749 0.000 0.436
K 2a 0.020 0.000 0.188
K 2a 0.196 0.500 0.709
Mn 2a 0.804 0.000 0.215
Mn 2a 0.062 0.000 0.446
Mn 2a 0.889 0.500 0.387
Mn 2a 0.121 0.500 0.948
Mn 2a 0.285 0.000 0.972
Se 2a 0.768 0.500 0.275
Se 2a 0.934 0.000 0.337
Se 2a 0.751 0.000 0.035
Br 2a 0.046 0.500 0.553
Br 2a 0.998 0.500 0.825
Br 2a 0.088 0.500 0.346
Br 2a 0.310 0.000 0.822
Br 2a 0.142 0.000 0.833
Br 2a 0.915 0.500 0.070
Br 2a 0.871 0.500 0.542
Br 2a 0.595 0.500 0.040
Br 2a 0.188 0.000 0.548
K has 6 or 7 Se/Br at 3.14–3.47 Å; Mn has 4 or 6 Se/Br at 2.54–2.89 Å.
Volume 29.87 Å³/atom. Energy +2.4 meV/atom.
By those neighbours, the K polyhedra share corners, edges and faces with one another and form a three-dimensional network; the Mn polyhedra share corners and edges with one another and form chains. All the bonds between cations and anions together form a three-dimensional network.

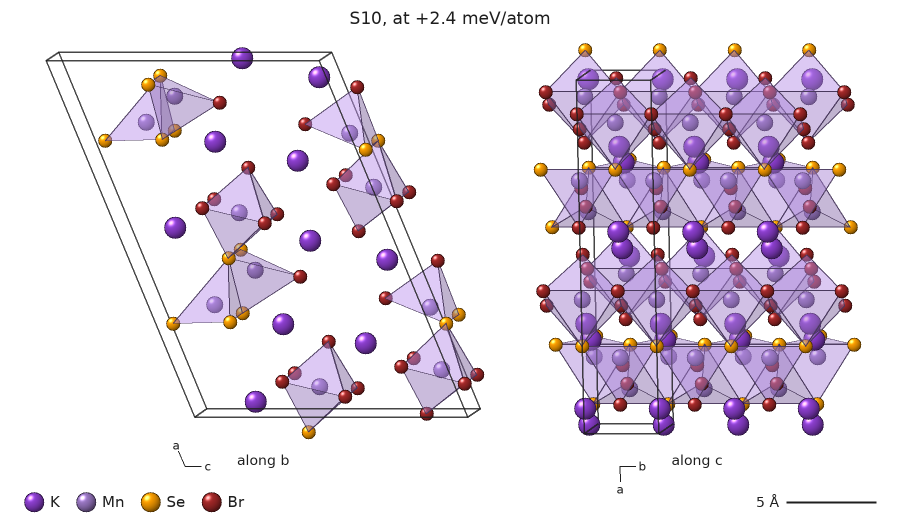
S10, at +2.4 meV/atom, seen along b (left) and along c (right), with its conventional cell outlined. Polyhedra are drawn round Mn, and the bonds of K are left out.

S11, with 44 atoms in the cell that was calculated:
P1; a 8.222, b 12.373, c 13.641, α 101.5, β 107.5, γ 99.6
K 0.353 0.012 0.700
K 0.665 0.593 0.545
K 0.483 0.373 0.280
K 0.036 0.966 0.087
K 0.679 0.348 0.673
K 0.860 0.993 0.708
K 0.358 0.769 0.817
K 0.003 0.386 0.300
K 0.545 0.983 0.102
K 0.173 0.359 0.662
Mn 0.505 0.668 0.200
Mn 0.223 0.101 0.412
Mn 0.407 0.807 0.414
Mn 0.803 0.258 0.972
Mn 0.619 0.547 0.955
Mn 0.041 0.657 0.215
Mn 0.745 0.101 0.413
Mn 0.945 0.876 0.444
Mn 0.303 0.257 0.971
Mn 0.113 0.543 0.954
Se 0.318 0.596 0.309
Se 0.635 0.872 0.334
Se 0.390 0.483 0.033
Se 0.047 0.090 0.544
Se 0.132 0.868 0.326
Se 0.894 0.487 0.040
Br 0.552 0.089 0.548
Br 0.704 0.027 0.906
Br 0.415 0.110 0.279
Br 0.535 0.563 0.764
Br 0.486 0.271 0.831
Br 0.020 0.564 0.766
Br 0.498 0.799 0.610
Br 0.113 0.245 0.100
Br 0.335 0.337 0.474
Br 0.221 0.026 0.907
Br 0.919 0.115 0.270
Br 0.235 0.757 0.064
Br 0.796 0.595 0.301
Br 0.983 0.264 0.829
Br 0.700 0.759 0.058
Br 0.014 0.789 0.604
Br 0.619 0.251 0.104
Br 0.813 0.339 0.471
K has 7 or 8 Se/Br at 3.15–3.82 Å (uncounted ones from 3.90); Mn has 4 or 6 Se/Br at 2.51–3.12 Å.
Volume 28.59 Å³/atom. Energy +2.6 meV/atom.
By those neighbours, the K polyhedra share corners, edges and faces with one another and form a three-dimensional network; the Mn polyhedra share corners and edges with one another and form chains. All the bonds between cations and anions together form a three-dimensional network.

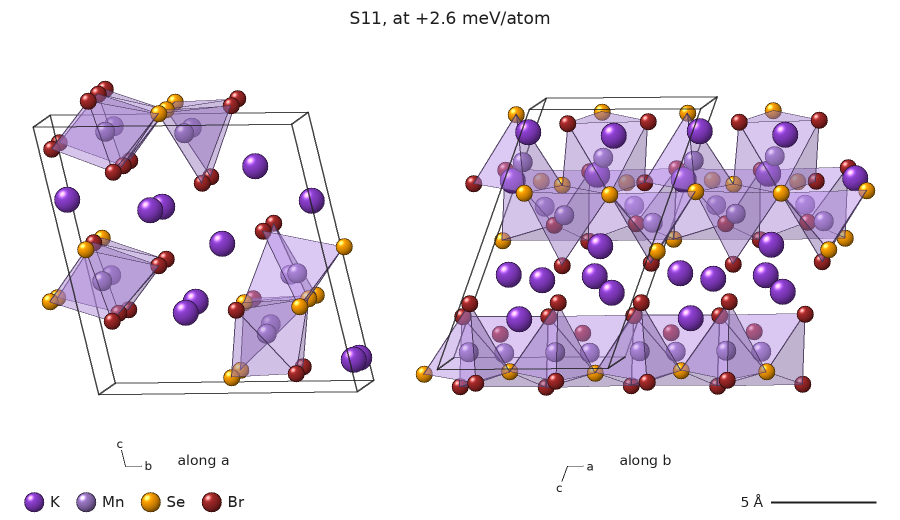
S11, at +2.6 meV/atom, seen along a (left) and along b (right), with its conventional cell outlined. Polyhedra are drawn round Mn, and the bonds of K are left out.

S12, with 22 atoms in the cell that was calculated:
P1; a 3.975, b 12.316, c 12.635, α 83.5, β 90.0, γ 90.0
K 0.522 0.726 0.134
K 0.523 0.704 0.789
K 0.522 0.401 0.035
K 0.522 0.078 0.165
K 0.522 0.808 0.450
Mn 0.024 0.427 0.344
Mn 0.023 0.288 0.748
Mn 0.021 0.118 0.561
Mn 0.523 0.478 0.542
Mn 0.024 0.025 0.828
Se 0.524 0.141 0.717
Se 0.524 0.551 0.340
Se 0.023 0.336 0.538
Br 0.022 0.285 0.216
Br 0.022 0.626 0.591
Br 0.022 0.880 0.250
Br 0.023 0.194 0.955
Br 0.023 0.607 0.983
Br 0.023 0.901 0.664
Br 0.523 0.431 0.777
Br 0.524 0.918 0.939
Br 0.521 0.078 0.433
K has 6 to 8 Se/Br at 3.19–3.65 Å; Mn has 4 or 6 Se/Br at 2.50–2.97 Å.
Volume 27.94 Å³/atom. Energy +3.0 meV/atom.
By those neighbours, the K polyhedra share corners, edges and faces with one another and form a three-dimensional network; the Mn polyhedra share corners, edges and faces with one another and form chains. All the bonds between cations and anions together form a three-dimensional network.

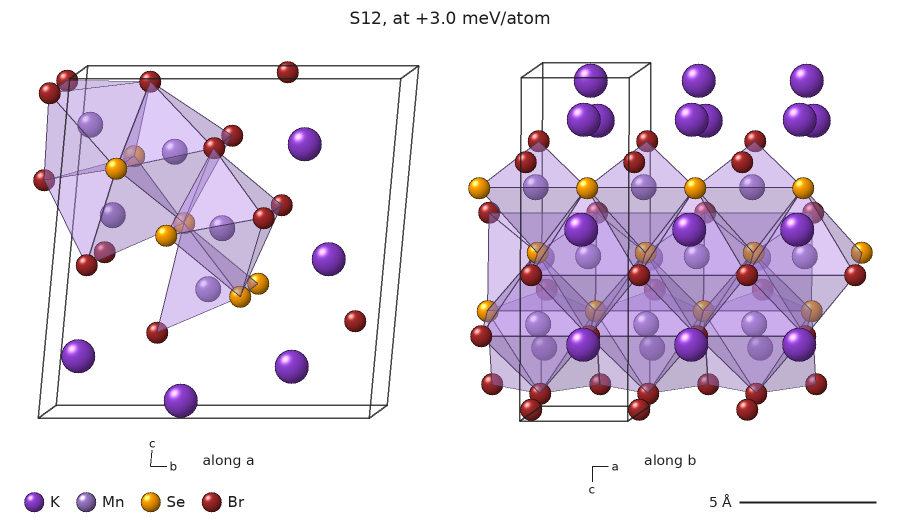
S12, at +3.0 meV/atom, seen along a (left) and along b (right), with its conventional cell outlined. Polyhedra are drawn round Mn, and the bonds of K are left out.

S13, with 22 atoms in the cell that was calculated:
Cm; a 24.506, b 4.119, c 12.837, α 90.0, β 104.5, γ 90.0
K 2a 0.493 0.500 0.707
K 2a 0.185 0.500 0.274
K 2a 0.292 0.500 0.539
K 2a 0.479 0.500 0.081
K 2a 0.173 0.500 0.673
Mn 2a 0.325 0.500 0.204
Mn 2a 0.045 0.000 0.403
Mn 2a 0.399 0.000 0.405
Mn 2a 0.125 0.500 0.965
Mn 2a 0.272 0.000 0.947
Se 2a 0.294 0.000 0.307
Se 2a 0.434 0.500 0.331
Se 2a 0.237 0.500 0.025
Br 2a 0.044 0.500 0.547
Br 2a 0.013 0.500 0.906
Br 2a 0.052 0.500 0.270
Br 2a 0.278 0.000 0.752
Br 2a 0.126 0.000 0.820
Br 2a 0.373 0.000 0.072
Br 2a 0.395 0.000 0.603
Br 2a 0.119 0.000 0.097
Br 2a 0.164 0.000 0.468
K has 7 or 8 Se/Br at 3.18–3.74 Å; Mn has 4 or 6 Se/Br at 2.51–3.09 Å.
Volume 28.51 Å³/atom. Energy +3.1 meV/atom.
By those neighbours, the K polyhedra share corners, edges and faces with one another and form a three-dimensional network; the Mn polyhedra share corners and edges with one another and form chains. All the bonds between cations and anions together form a three-dimensional network.

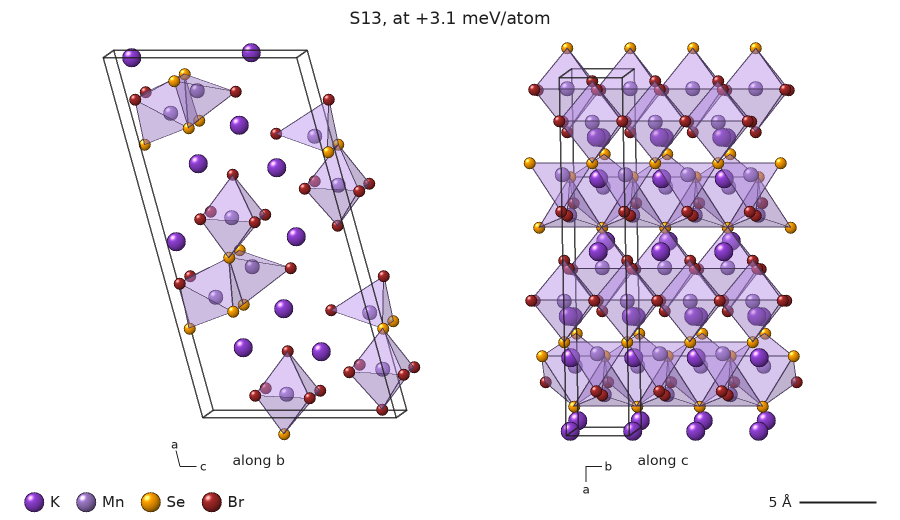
S13, at +3.1 meV/atom, seen along b (left) and along c (right), with its conventional cell outlined. Polyhedra are drawn round Mn, and the bonds of K are left out.

S14, with 22 atoms in the cell that was calculated:
Cm; a 25.019, b 4.140, c 13.218, α 90.0, β 108.1, γ 90.0
K 2a 0.990 0.000 0.291
K 2a 0.624 0.500 0.203
K 2a 0.814 0.500 0.677
K 2a 0.998 0.000 0.920
K 2a 0.826 0.500 0.329
Mn 2a 0.682 0.500 0.758
Mn 2a 0.963 0.000 0.595
Mn 2a 0.605 0.000 0.570
Mn 2a 0.855 0.500 0.016
Mn 2a 0.711 0.000 0.035
Se 2a 0.710 0.000 0.673
Se 2a 0.573 0.500 0.650
Se 2a 0.742 0.500 0.959
Br 2a 0.959 0.500 0.450
Br 2a 0.969 0.500 0.091
Br 2a 0.957 0.500 0.727
Br 2a 0.725 0.000 0.237
Br 2a 0.858 0.000 0.159
Br 2a 0.604 0.000 0.994
Br 2a 0.595 0.000 0.369
Br 2a 0.860 0.000 0.885
Br 2a 0.851 0.000 0.524
K has 6 or 7 Se/Br at 3.19–3.43 Å; Mn has 4 or 6 Se/Br at 2.53–2.80 Å.
Volume 29.57 Å³/atom. Energy +3.5 meV/atom.
By those neighbours, the K polyhedra share corners, edges and faces with one another and form a three-dimensional network; the Mn polyhedra share corners and edges with one another and form chains. All the bonds between cations and anions together form a three-dimensional network.

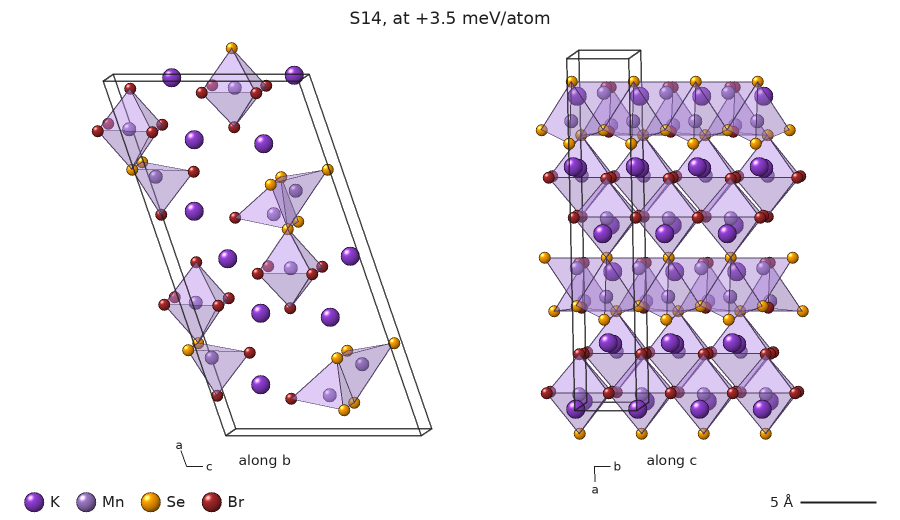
S14, at +3.5 meV/atom, seen along b (left) and along c (right), with its conventional cell outlined. Polyhedra are drawn round Mn, and the bonds of K are left out.

S15, with 44 atoms in the cell that was calculated:
P1; a 8.254, b 12.347, c 12.974, α 75.3, β 90.0, γ 80.3
K 0.512 0.977 0.307
K 0.675 0.342 0.730
K 0.622 0.551 0.480
K 0.517 0.954 0.899
K 0.679 0.323 0.324
K 0.021 0.955 0.294
K 0.168 0.355 0.703
K 0.569 0.751 0.164
K 0.026 0.934 0.918
K 0.172 0.342 0.338
Mn 0.599 0.632 0.797
Mn 0.991 0.067 0.595
Mn 0.815 0.772 0.589
Mn 0.702 0.226 0.035
Mn 0.878 0.521 0.047
Mn 0.103 0.622 0.783
Mn 0.491 0.069 0.594
Mn 0.315 0.770 0.589
Mn 0.200 0.230 0.034
Mn 0.379 0.518 0.048
Se 0.858 0.565 0.699
Se 0.546 0.847 0.661
Se 0.647 0.450 0.973
Se 0.376 0.564 0.698
Se 0.049 0.841 0.667
Se 0.143 0.458 0.968
Br 0.806 0.764 0.393
Br 0.749 0.997 0.097
Br 0.742 0.077 0.729
Br 0.865 0.537 0.238
Br 0.958 0.212 0.905
Br 0.806 0.733 0.942
Br 0.748 0.062 0.452
Br 0.449 0.220 0.902
Br 0.921 0.301 0.531
Br 0.328 0.763 0.393
Br 0.270 0.994 0.097
Br 0.234 0.083 0.726
Br 0.382 0.537 0.238
Br 0.956 0.228 0.179
Br 0.345 0.730 0.940
Br 0.235 0.071 0.451
Br 0.443 0.237 0.177
Br 0.445 0.298 0.531
K has 7 or 8 Se/Br at 3.15–3.76 Å; Mn has 4 to 6 Se/Br at 2.51–3.10 Å (uncounted ones from 3.15).
Volume 28.62 Å³/atom. Energy +3.7 meV/atom.
By those neighbours, the K polyhedra share corners, edges and faces with one another and form a three-dimensional network; the Mn polyhedra share corners and edges with one another and form chains. All the bonds between cations and anions together form a three-dimensional network.

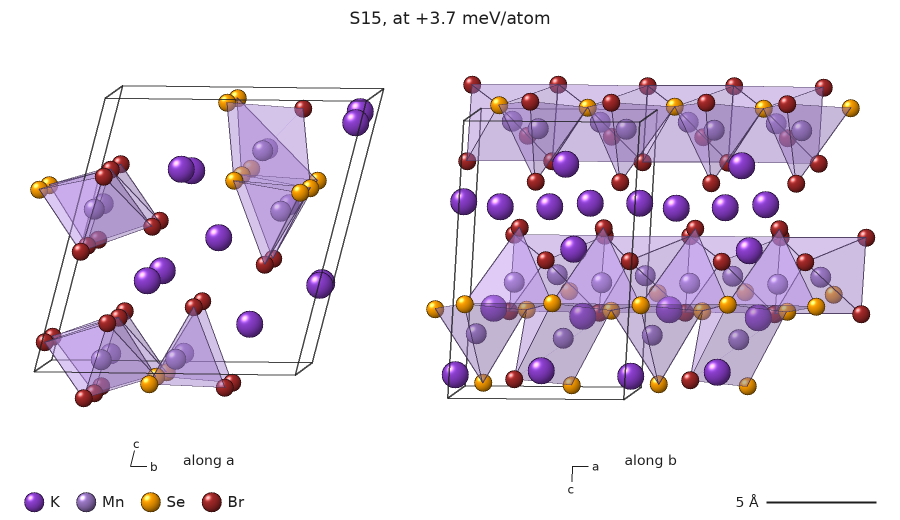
S15, at +3.7 meV/atom, seen along a (left) and along b (right), with its conventional cell outlined. Polyhedra are drawn round Mn, and the bonds of K are left out.

S16, with 22 atoms in the cell that was calculated:
P1; a 4.105, b 7.345, c 22.148, α 89.7, β 84.7, γ 73.8
K 0.065 0.775 0.464
K 0.830 0.810 0.897
K 0.511 0.210 0.138
K 0.361 0.295 0.351
K 0.435 0.816 0.682
Mn 0.626 0.317 0.797
Mn 0.289 0.709 0.082
Mn 0.750 0.300 0.569
Mn 0.694 0.745 0.237
Mn 0.031 0.340 0.966
Se 0.155 0.875 0.185
Se 0.896 0.507 0.069
Se 0.513 0.432 0.909
Br 0.189 0.985 0.004
Br 0.390 0.045 0.543
Br 0.755 0.177 0.681
Br 0.588 0.845 0.349
Br 0.247 0.057 0.816
Br 0.113 0.550 0.593
Br 0.753 0.407 0.455
Br 0.019 0.561 0.769
Br 0.868 0.386 0.245
K has 5 to 8 Se/Br at 3.17–3.91 Å; Mn has 4 or 6 Se/Br at 2.50–2.79 Å.
Volume 29.01 Å³/atom. Energy +3.7 meV/atom.
By those neighbours, the K polyhedra share corners, edges and faces with one another and form a three-dimensional network; the Mn polyhedra share corners and edges with one another and form sheets. All the bonds between cations and anions together form a three-dimensional network.

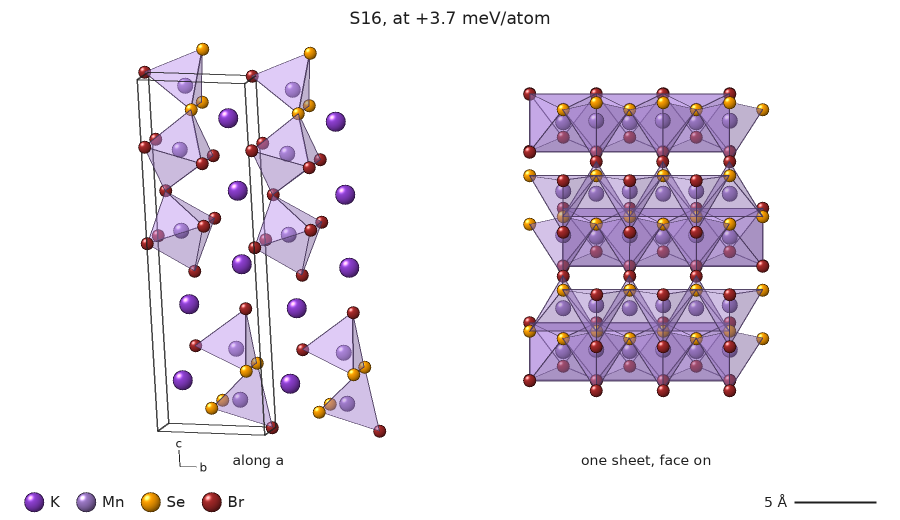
S16, at +3.7 meV/atom, seen along a (left) and as one sheet, face on (right), with its conventional cell outlined. Polyhedra are drawn round Mn, and the bonds of K are left out.

S17, with 44 atoms in the cell that was calculated:
P1; a 8.275, b 12.306, c 12.934, α 104.2, β 90.0, γ 99.7
K 0.497 0.975 0.694
K 0.331 0.346 0.266
K 0.374 0.549 0.525
K 0.488 0.951 0.104
K 0.329 0.323 0.678
K 0.984 0.954 0.708
K 0.842 0.363 0.288
K 0.426 0.748 0.845
K 0.983 0.934 0.082
K 0.834 0.343 0.662
Mn 0.379 0.649 0.185
Mn 0.018 0.070 0.405
Mn 0.193 0.774 0.416
Mn 0.304 0.224 0.963
Mn 0.130 0.524 0.955
Mn 0.977 0.649 0.185
Mn 0.517 0.074 0.407
Mn 0.695 0.780 0.413
Mn 0.807 0.226 0.966
Mn 0.629 0.514 0.956
Se 0.153 0.570 0.304
Se 0.462 0.851 0.342
Se 0.195 0.729 0.066
Se 0.358 0.446 0.028
Se 0.961 0.843 0.336
Se 0.865 0.454 0.035
Br 0.200 0.765 0.612
Br 0.258 0.996 0.902
Br 0.267 0.081 0.273
Br 0.141 0.533 0.759
Br 0.049 0.224 0.820
Br 0.260 0.064 0.549
Br 0.048 0.208 0.094
Br 0.085 0.304 0.467
Br 0.679 0.758 0.603
Br 0.735 0.989 0.904
Br 0.774 0.087 0.276
Br 0.624 0.539 0.767
Br 0.625 0.568 0.302
Br 0.566 0.235 0.822
Br 0.667 0.726 0.070
Br 0.773 0.071 0.550
Br 0.557 0.217 0.098
Br 0.564 0.304 0.467
K has 7 or 8 Se/Br at 3.16–3.79 Å; Mn has 4 or 6 Se/Br at 2.50–2.97 Å.
Volume 28.57 Å³/atom. Energy +3.8 meV/atom.

S18, with 44 atoms in the cell that was calculated:
P1; a 4.133, b 12.542, c 25.571, α 100.4, β 94.6, γ 99.5
K 0.709 0.690 0.652
K 0.582 0.360 0.729
K 0.602 0.264 0.863
K 0.079 0.728 0.356
K 0.398 0.055 0.668
K 0.188 0.154 0.146
K 0.991 0.941 0.962
K 0.057 0.821 0.216
K 0.519 0.490 0.475
K 0.878 0.513 0.166
Mn 0.774 0.575 0.897
Mn 0.903 0.926 0.803
Mn 0.254 0.633 0.800
Mn 0.213 0.831 0.520
Mn 0.870 0.135 0.532
Mn 0.344 0.180 0.435
Mn 0.384 0.390 0.304
Mn 0.731 0.093 0.295
Mn 0.691 0.289 0.016
Mn 0.345 0.588 0.025
Se 0.196 0.469 0.847
Se 0.825 0.737 0.837
Se 0.774 0.485 0.987
Se 0.302 0.195 0.334
Se 0.917 0.284 0.476
Se 0.296 0.025 0.493
Br 0.333 0.858 0.731
Br 0.135 0.641 0.554
Br 0.473 0.000 0.869
Br 0.966 0.227 0.632
Br 0.782 0.898 0.592
Br 0.390 0.734 0.966
Br 0.156 0.537 0.701
Br 0.123 0.217 0.951
Br 0.987 0.129 0.770
Br 0.812 0.317 0.232
Br 0.610 0.096 0.047
Br 0.957 0.472 0.369
Br 0.443 0.686 0.124
Br 0.648 0.901 0.320
Br 0.264 0.362 0.089
Br 0.638 0.006 0.195
Br 0.638 0.749 0.453
Br 0.462 0.584 0.266
K has 6 to 8 Se/Br at 3.18–3.75 Å (uncounted ones from 3.84); Mn has 4 or 6 Se/Br at 2.52–3.15 Å.
Volume 29.03 Å³/atom. Energy +4.0 meV/atom.

S19, with 44 atoms in the cell that was calculated:
Cc; a 46.339, b 4.044, c 13.439, α 90.0, β 90.4, γ 90.0
K 4a 0.485 0.726 0.702
K 4a 0.201 0.257 0.703
K 4a 0.377 0.680 0.705
K 4a 0.429 0.276 0.968
K 4a 0.093 0.749 0.710
Mn 4a 0.148 0.250 0.958
Mn 4a 0.296 0.655 0.725
Mn 4a 0.038 0.249 0.957
Mn 4a 0.322 0.913 0.956
Mn 4a 0.253 0.267 0.920
Se 4a 0.326 0.150 0.780
Se 4a 0.296 0.594 0.534
Se 4a 0.248 0.762 0.807
Br 4a 0.158 0.751 0.829
Br 4a 0.028 0.745 0.824
Br 4a 0.093 0.249 0.899
Br 4a 0.431 0.198 0.733
Br 4a 0.138 0.251 0.589
Br 4a 0.049 0.248 0.587
Br 4a 0.482 0.236 0.504
Br 4a 0.204 0.755 0.518
Br 4a 0.375 0.793 0.002
K has 5 to 8 Se/Br at 3.18–3.47 Å; Mn has 4 or 6 Se/Br at 2.52–2.74 Å.
Volume 28.62 Å³/atom. Energy +4.1 meV/atom.

S20, with 44 atoms in the cell that was calculated:
P1; a 8.200, b 12.428, c 13.570, α 73.3, β 72.4, γ 80.5
K 0.364 0.996 0.290
K 0.885 0.589 0.454
K 0.802 0.376 0.721
K 0.055 0.969 0.912
K 0.003 0.350 0.328
K 0.858 0.995 0.289
K 0.377 0.588 0.452
K 0.298 0.377 0.722
K 0.557 0.969 0.913
K 0.504 0.345 0.331
Mn 0.704 0.662 0.800
Mn 0.197 0.097 0.589
Mn 0.009 0.806 0.590
Mn 0.176 0.256 0.031
Mn 0.342 0.549 0.050
Mn 0.175 0.664 0.800
Mn 0.677 0.094 0.591
Mn 0.506 0.877 0.559
Mn 0.675 0.257 0.031
Mn 0.843 0.543 0.053
Se 0.011 0.596 0.691
Se 0.702 0.869 0.673
Se 0.649 0.483 0.969
Se 0.506 0.087 0.458
Se 0.200 0.870 0.672
Se 0.151 0.482 0.969
Br 0.006 0.092 0.450
Br 0.202 0.032 0.091
Br 0.866 0.114 0.719
Br 0.244 0.561 0.243
Br 0.352 0.263 0.174
Br 0.742 0.561 0.243
Br 0.108 0.798 0.395
Br 0.993 0.247 0.899
Br 0.155 0.345 0.528
Br 0.702 0.032 0.090
Br 0.362 0.112 0.731
Br 0.853 0.750 0.929
Br 0.509 0.593 0.696
Br 0.853 0.264 0.174
Br 0.354 0.751 0.924
Br 0.607 0.789 0.400
Br 0.495 0.247 0.899
Br 0.653 0.354 0.528
K has 7 or 8 Se/Br at 3.16–3.80 Å; Mn has 4 or 6 Se/Br at 2.51–3.09 Å.
Volume 28.59 Å³/atom. Energy +4.2 meV/atom.

S21, with 22 atoms in the cell that was calculated:
P1; a 4.175, b 10.339, c 15.899, α 77.6, β 89.8, γ 80.3
K 0.614 0.589 0.676
K 0.734 0.331 0.230
K 0.810 0.096 0.022
K 0.854 0.077 0.730
K 0.538 0.758 0.344
Mn 0.168 0.690 0.108
Mn 0.115 0.485 0.936
Mn 0.280 0.260 0.528
Mn 0.543 0.769 0.882
Mn 0.930 0.950 0.500
Se 0.699 0.623 0.032
Se 0.071 0.703 0.811
Se 0.403 0.009 0.576
Br 0.232 0.336 0.668
Br 0.739 0.359 0.444
Br 0.908 0.021 0.339
Br 0.678 0.373 0.873
Br 0.137 0.560 0.262
Br 0.372 0.016 0.885
Br 0.344 0.895 0.143
Br 0.060 0.695 0.512
Br 0.247 0.298 0.082
K has 7 Se/Br at 3.12–3.86 Å; Mn has 4 or 5 Se/Br at 2.51–2.73 Å.
Volume 30.01 Å³/atom. Energy +4.2 meV/atom.
By those neighbours, the K polyhedra share corners, edges and faces with one another and form a three-dimensional network; the Mn polyhedra share corners and edges with one another and form chains. All the bonds between cations and anions together form a three-dimensional network.

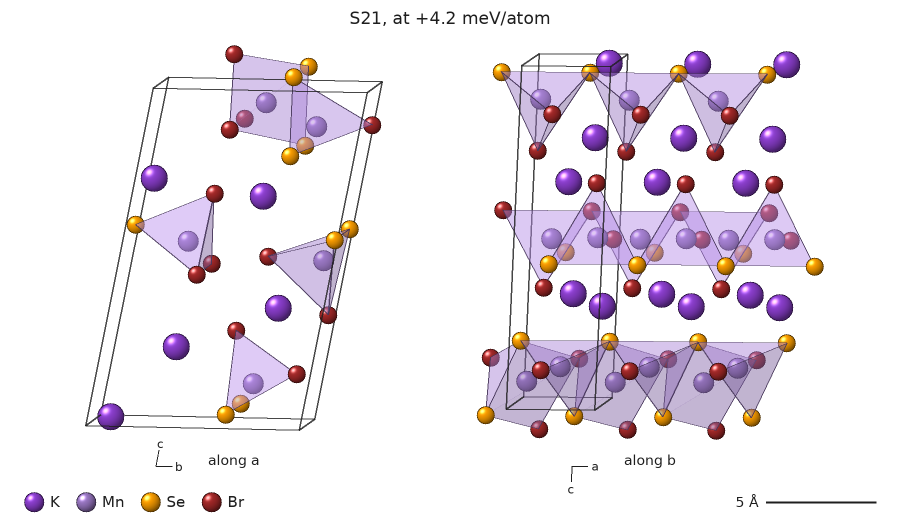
S21, at +4.2 meV/atom, seen along a (left) and along b (right), with its conventional cell outlined. Polyhedra are drawn round Mn, and the bonds of K are left out.

S22, with 44 atoms in the cell that was calculated:
P1; a 8.225, b 12.344, c 13.610, α 72.9, β 72.5, γ 80.2
K 0.349 0.019 0.295
K 0.890 0.595 0.451
K 0.795 0.379 0.730
K 0.058 0.965 0.919
K 0.996 0.352 0.326
K 0.856 0.997 0.287
K 0.459 0.772 0.173
K 0.284 0.390 0.712
K 0.553 0.980 0.900
K 0.483 0.369 0.334
Mn 0.681 0.679 0.809
Mn 0.171 0.105 0.595
Mn 0.006 0.810 0.583
Mn 0.181 0.257 0.036
Mn 0.341 0.495 0.067
Mn 0.145 0.671 0.798
Mn 0.675 0.108 0.595
Mn 0.499 0.826 0.580
Mn 0.649 0.255 0.038
Mn 0.845 0.528 0.049
Se 0.981 0.606 0.694
Se 0.344 0.278 0.167
Se 0.698 0.882 0.660
Se 0.650 0.484 0.960
Se 0.193 0.877 0.668
Se 0.151 0.489 0.954
Br 0.995 0.094 0.454
Br 0.207 0.019 0.096
Br 0.860 0.112 0.729
Br 0.221 0.573 0.234
Br 0.744 0.568 0.232
Br 0.118 0.803 0.388
Br 0.987 0.239 0.910
Br 0.138 0.336 0.531
Br 0.498 0.098 0.453
Br 0.688 0.018 0.094
Br 0.352 0.117 0.724
Br 0.842 0.755 0.934
Br 0.499 0.607 0.692
Br 0.840 0.269 0.175
Br 0.371 0.754 0.932
Br 0.598 0.797 0.394
Br 0.487 0.247 0.892
Br 0.654 0.338 0.533
K has 7 or 8 Se/Br at 3.14–3.72 Å (uncounted ones from 3.81); Mn has 4 to 6 Se/Br at 2.50–2.93 Å.
Volume 28.52 Å³/atom. Energy +4.2 meV/atom.

S23, with 44 atoms in the cell that was calculated:
P1; a 8.249, b 12.350, c 13.624, α 101.2, β 107.6, γ 99.6
K 0.287 0.993 0.714
K 0.595 0.588 0.530
K 0.419 0.379 0.281
K 0.470 0.975 0.088
K 0.612 0.360 0.683
K 0.789 0.016 0.702
K 0.801 0.789 0.844
K 0.932 0.392 0.304
K 0.982 0.991 0.108
K 0.113 0.379 0.671
Mn 0.457 0.663 0.219
Mn 0.166 0.105 0.413
Mn 0.344 0.809 0.420
Mn 0.236 0.267 0.974
Mn 0.051 0.558 0.960
Mn 0.959 0.663 0.219
Mn 0.664 0.104 0.413
Mn 0.844 0.808 0.419
Mn 0.736 0.267 0.974
Mn 0.553 0.560 0.961
Se 0.241 0.602 0.311
Se 0.574 0.880 0.343
Se 0.823 0.493 0.038
Se 0.735 0.601 0.311
Se 0.074 0.881 0.344
Se 0.325 0.495 0.037
Br 0.481 0.099 0.555
Br 0.137 0.035 0.912
Br 0.353 0.114 0.279
Br 0.950 0.575 0.769
Br 0.921 0.276 0.832
Br 0.470 0.574 0.769
Br 0.453 0.802 0.616
Br 0.549 0.252 0.104
Br 0.265 0.337 0.476
Br 0.991 0.108 0.557
Br 0.656 0.036 0.910
Br 0.851 0.120 0.282
Br 0.669 0.772 0.064
Br 0.410 0.267 0.829
Br 0.144 0.770 0.065
Br 0.929 0.802 0.615
Br 0.048 0.259 0.107
Br 0.744 0.336 0.478
K has 7 or 8 Se/Br at 3.15–3.78 Å; Mn has 4 or 6 Se/Br at 2.51–2.82 Å.
Volume 28.63 Å³/atom. Energy +4.2 meV/atom.

S24, with 44 atoms in the cell that was calculated:
P1; a 8.232, b 12.310, c 13.005, α 104.4, β 90.1, γ 99.5
K 0.493 0.977 0.696
K 0.328 0.341 0.267
K 0.381 0.546 0.526
K 0.494 0.951 0.105
K 0.323 0.313 0.669
K 0.988 0.955 0.706
K 0.835 0.357 0.288
K 0.420 0.747 0.840
K 0.984 0.937 0.083
K 0.831 0.338 0.656
Mn 0.391 0.651 0.179
Mn 0.026 0.069 0.409
Mn 0.208 0.840 0.443
Mn 0.301 0.223 0.965
Mn 0.129 0.521 0.953
Mn 0.962 0.655 0.173
Mn 0.501 0.071 0.412
Mn 0.694 0.780 0.415
Mn 0.806 0.224 0.966
Mn 0.625 0.503 0.950
Se 0.461 0.842 0.333
Se 0.197 0.727 0.063
Se 0.256 0.053 0.541
Se 0.358 0.446 0.032
Se 0.956 0.835 0.329
Se 0.865 0.453 0.037
Br 0.196 0.756 0.605
Br 0.257 0.995 0.903
Br 0.264 0.078 0.266
Br 0.139 0.528 0.759
Br 0.146 0.566 0.299
Br 0.049 0.226 0.822
Br 0.045 0.209 0.095
Br 0.085 0.310 0.464
Br 0.679 0.759 0.604
Br 0.735 0.989 0.903
Br 0.773 0.085 0.281
Br 0.619 0.535 0.766
Br 0.615 0.565 0.304
Br 0.565 0.239 0.825
Br 0.675 0.720 0.067
Br 0.768 0.065 0.548
Br 0.556 0.216 0.097
Br 0.562 0.307 0.465
K has 7 or 8 Se/Br at 3.13–3.76 Å; Mn has 4 to 6 Se/Br at 2.50–3.04 Å.
Volume 28.58 Å³/atom. Energy +4.5 meV/atom.

S25, with 22 atoms in the cell that was calculated:
P1; a 4.152, b 11.194, c 15.593, α 110.3, β 91.9, γ 100.3
K 0.977 0.975 0.653
K 0.957 0.852 0.909
K 0.738 0.512 0.435
K 0.129 0.025 0.191
K 0.693 0.384 0.709
Mn 0.794 0.597 0.204
Mn 0.021 0.179 0.471
Mn 0.412 0.867 0.408
Mn 0.639 0.225 0.939
Mn 0.308 0.568 0.974
Se 0.491 0.097 0.530
Se 0.884 0.831 0.308
Se 0.774 0.485 0.030
Br 0.507 0.986 0.815
Br 0.759 0.209 0.330
Br 0.317 0.609 0.823
Br 0.251 0.493 0.255
Br 0.147 0.274 0.830
Br 0.483 0.818 0.064
Br 0.364 0.749 0.523
Br 0.127 0.172 0.032
Br 0.204 0.424 0.563
K has 6 or 7 Se/Br at 3.09–3.55 Å; Mn has 4 or 6 Se/Br at 2.51–2.86 Å.
Volume 30.23 Å³/atom. Energy +4.5 meV/atom.

S57, with 22 atoms in the cell that was calculated:
P1; a 4.169, b 10.227, c 16.000, α 77.2, β 87.7, γ 81.2
K 0.632 0.614 0.668
K 0.691 0.309 0.239
K 0.770 0.104 0.022
K 0.858 0.103 0.734
K 0.596 0.761 0.334
Mn 0.164 0.689 0.107
Mn 0.101 0.493 0.934
Mn 0.314 0.272 0.531
Mn 0.547 0.781 0.878
Mn 0.005 0.973 0.500
Se 0.693 0.639 0.028
Se 0.083 0.713 0.808
Se 0.471 0.021 0.582
Br 0.243 0.359 0.666
Br 0.783 0.374 0.448
Br 0.178 0.064 0.347
Br 0.669 0.381 0.871
Br 0.142 0.551 0.260
Br 0.354 0.026 0.886
Br 0.254 0.903 0.150
Br 0.088 0.720 0.501
Br 0.208 0.309 0.080
K has 6 or 7 Se/Br at 3.11–3.64 Å; Mn has 4 or 5 Se/Br at 2.51–2.72 Å.
Volume 29.88 Å³/atom. Energy +7.4 meV/atom.
By those neighbours, the K polyhedra share corners, edges and faces with one another and form a three-dimensional network; the Mn polyhedra share corners and edges with one another and form chains. All the bonds between cations and anions together form a three-dimensional network.

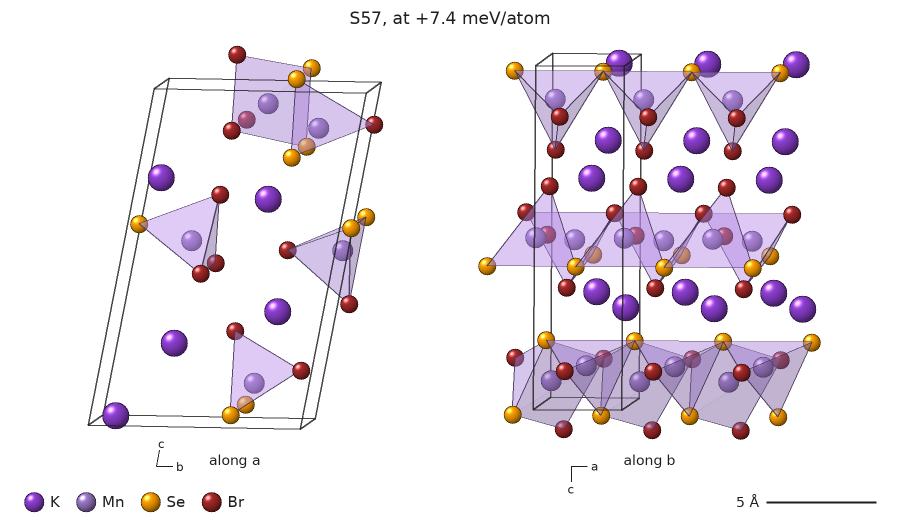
S57, at +7.4 meV/atom, seen along a (left) and along b (right), with its conventional cell outlined. Polyhedra are drawn round Mn, and the bonds of K are left out.

S80, with 22 atoms in the cell that was calculated:
P1; a 4.147, b 10.365, c 16.134, α 78.7, β 82.7, γ 78.5
K 0.559 0.584 0.667
K 0.440 0.230 0.260
K 0.645 0.058 0.023
K 0.773 0.082 0.740
K 0.641 0.751 0.331
Mn 0.291 0.676 0.109
Mn 0.976 0.447 0.969
Mn 0.288 0.254 0.535
Mn 0.389 0.710 0.883
Mn 0.958 0.933 0.515
Se 0.837 0.678 0.015
Se 0.387 0.006 0.586
Se 0.517 0.454 0.880
Br 0.179 0.334 0.676
Br 0.782 0.350 0.451
Br 0.923 0.755 0.768
Br 0.996 0.016 0.357
Br 0.282 0.539 0.256
Br 0.254 0.972 0.889
Br 0.157 0.897 0.161
Br 0.087 0.686 0.506
Br 0.003 0.264 0.100
K has 5 to 8 Se/Br at 3.13–3.54 Å; Mn has 4 or 6 Se/Br at 2.51–2.95 Å.
Volume 30.17 Å³/atom. Energy +8.3 meV/atom.
By those neighbours, the K polyhedra share corners, edges and faces with one another and form a three-dimensional network; the Mn polyhedra share corners and edges with one another and form chains. All the bonds between cations and anions together form a three-dimensional network.

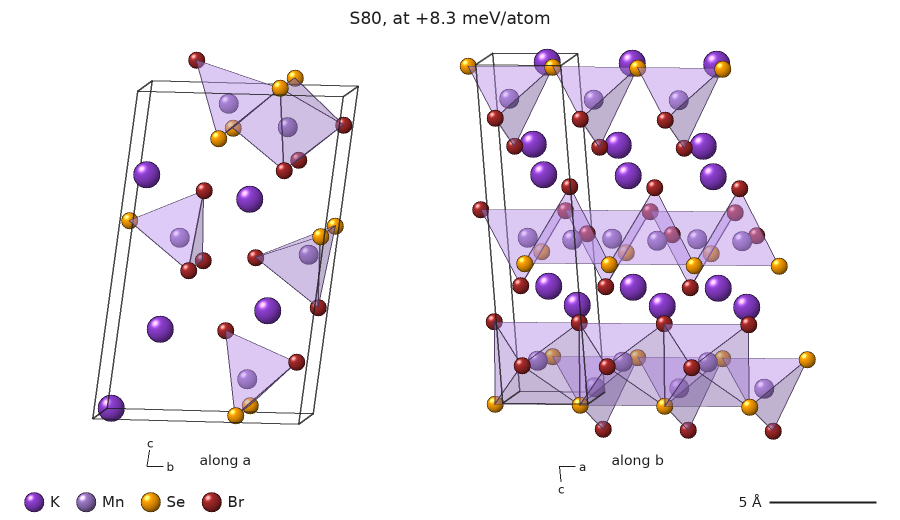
S80, at +8.3 meV/atom, seen along a (left) and along b (right), with its conventional cell outlined. Polyhedra are drawn round Mn, and the bonds of K are left out.

S135, with 22 atoms in the cell that was calculated:
P1; a 4.178, b 11.113, c 15.227, α 97.5, β 97.9, γ 100.8
K 0.985 0.990 0.668
K 0.982 0.709 0.936
K 0.666 0.598 0.417
K 0.829 0.174 0.168
K 0.709 0.420 0.678
Mn 0.668 0.797 0.223
Mn 0.988 0.228 0.433
Mn 0.300 0.898 0.388
Mn 0.643 0.052 0.916
Mn 0.309 0.339 0.942
Se 0.141 0.695 0.271
Se 0.829 0.004 0.340
Se 0.224 0.132 0.999
Br 0.508 0.161 0.538
Br 0.648 0.203 0.797
Br 0.471 0.299 0.327
Br 0.329 0.504 0.835
Br 0.902 0.439 0.035
Br 0.627 0.863 0.071
Br 0.329 0.811 0.535
Br 0.489 0.852 0.806
Br 0.147 0.451 0.526
K has 6 to 8 Se/Br at 3.16–3.78 Å; Mn has 4 or 6 Se/Br at 2.51–2.81 Å.
Volume 30.86 Å³/atom. Energy +10.5 meV/atom.
By those neighbours, the K polyhedra share corners, edges and faces with one another and form a three-dimensional network; the Mn polyhedra share corners and edges with one another and form chains. All the bonds between cations and anions together form a three-dimensional network.

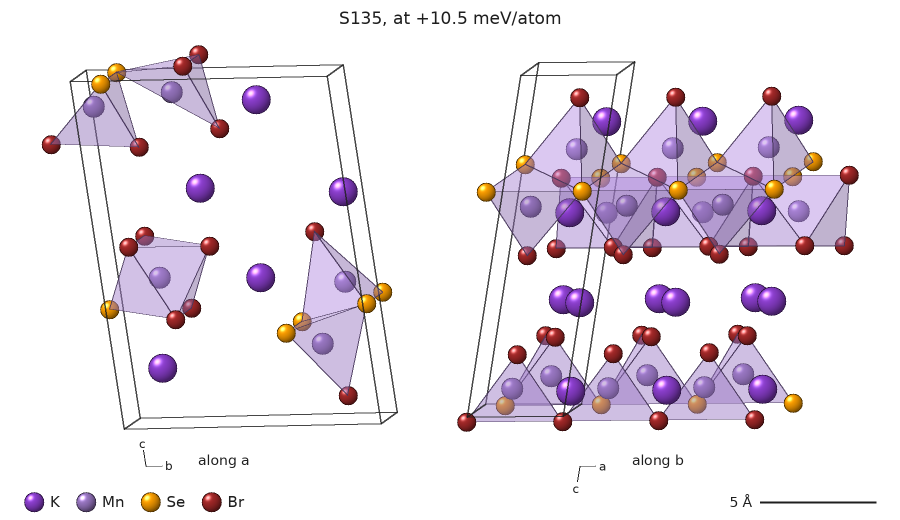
S135, at +10.5 meV/atom, seen along a (left) and along b (right), with its conventional cell outlined. Polyhedra are drawn round Mn, and the bonds of K are left out.

The lowest state's formation energy from the elements is -1.484 eV per atom. It lies at +50.1 meV/atom against the lowest mixture of the competing phases that were tried. At 0 K in this potential, K5Mn5Se3Br9 is unstable against decomposition into KMnBr3, MnSe and KBr. In this potential, at 100 and 200 K K5Mn5Se3Br9 is unstable, and would split into KBr, KMnBr3 and MnSe; at 300, 450 and 600 K it is unstable, and would split into K4MnBr6, KMnBr3 and MnSe; at 750 and 900 K it is unstable, and would split into K3MnBr5, KMnBr3 and MnSe.
